# The melt: density, structure, diffusion and viscosity: Cs7K6Rb7Tl7N9, polymorph S354

The nominal charges in Cs7K6Rb7Tl7N9 are Cs +1, K +1, Rb +1, Tl +1 and N -3.

Classical molecular dynamics of the melt in a learned interatomic potential, with diffusion from mean squared displacements and viscosity from the Green–Kubo relation. A melt has no memory of a polymorph, so this holds for the composition. The box holds 216 atoms for 82 ps, so the melt cannot part into two liquids or lose a gas as a real one might, and diffusion in so small a box is somewhat too slow. The nuclei are classical, and the potential has no explicit electrons.

A box of 216 atoms was melted at 1200 K and drawn out into a cube. Copies were run at 1.05, 1.2 and 1.35 times 490 K, from which a slab of polymorph S354 showed signs of melting beside its melt in the runs on the crystal. The melting point may lie well below that. Each settled for 12 ps and was measured for 20 ps at zero pressure, and then ran for 50 ps at its mean volume with a weak thermostat. The time step was 2 fs.

A run is left out if it swelled to over 2.5 times the volume of the crystal at rest, as when something boils off, or if its volume drifted steadily by over 6% from the first three tenths of the measured stretch to the last three. So is any run hotter than one that swelled.

| T (K) | Volume over the crystal's | Drift (%) | Kept |
| --- | --- | --- | --- |
| 510 | 1.39 ± 0.02 | -3.9 | yes |
| 590 | 1.41 ± 0.01 | 0.7 | yes |
| 660 | 1.51 ± 0.02 | 2.5 | yes |

At 510 K the volume still changed by over 3%, so the values there are rough.

## Density and heat capacity

The enthalpy is measured from the crystal at rest, whose volume is 45.55 Å³ per atom. Errors are from five blocks, and are doubled, since a melt's blocks are correlated. The density is 1.66054 × 92.220/V, where 92.220 is the mean atomic mass.

| T set (K) | T found (K) | Enthalpy (meV/atom) | V (Å³/atom) | Density (g/cm³) |
| --- | --- | --- | --- | --- |
| 510 | 508 | 195.4 ± 2.3 | 63.46 ± 1.08 | 2.413 ± 0.041 |
| 590 | 582 | 215.8 ± 2.8 | 64.13 ± 0.34 | 2.388 ± 0.013 |
| 660 | 667 | 247.5 ± 3.6 | 68.56 ± 0.97 | 2.234 ± 0.032 |

A melt that is still settling, or boiling, shows a drift. These are successive tenths of each measured stretch, as the enthalpy and V.

| Tenth | 510 K | 590 K | 660 K |
| --- | --- | --- | --- |
| 1 | 199.0, 64.71 | 215.1, 63.71 | 244.7, 67.93 |
| 2 | 195.9, 64.42 | 216.1, 64.59 | 243.6, 66.71 |
| 3 | 196.7, 64.66 | 212.7, 64.38 | 251.3, 68.91 |
| 4 | 194.0, 64.92 | 211.0, 63.52 | 255.9, 68.36 |
| 5 | 198.1, 63.60 | 222.4, 63.53 | 249.8, 69.28 |
| 6 | 195.8, 63.26 | 218.6, 63.74 | 245.0, 68.11 |
| 7 | 191.0, 62.85 | 212.8, 63.86 | 241.3, 67.60 |
| 8 | 191.3, 61.70 | 219.8, 64.65 | 245.7, 68.23 |
| 9 | 197.9, 62.28 | 213.9, 63.69 | 244.2, 68.82 |
| 10 | 194.2, 62.23 | 215.5, 65.61 | 252.9, 71.61 |

A straight line's slope is Σ (T − T̄) y / Σ (T − T̄)², with the temperatures found, and its error is from the points' errors or their scatter, whichever is larger. With y = ln V the expansion is 6.24/12661 = 493 ± 185 × 10⁻⁶/K, and with y the enthalpy the heat capacity is 4160/12661 = 0.3286 meV/K per atom, or 3.81 ± 0.32 k.

## Structure

g(r) is the density of one element's atoms at a distance r from another's, over their mean density. It was gathered in steps of 0.05 Å, and is printed in steps of 0.1 Å from the first that isn't empty.

At 510 K:

| r (Å) | N–N | N–K | N–Rb | N–Cs | N–Tl | K–K | K–Rb | K–Cs | K–Tl | Rb–Rb | Rb–Cs | Rb–Tl | Cs–Cs | Cs–Tl | Tl–Tl |
| --- | --- | --- | --- | --- | --- | --- | --- | --- | --- | --- | --- | --- | --- | --- | --- |
| 1.05 | 64.87 | 0 | 0 | 0 | 0 | 0 | 0 | 0 | 0 | 0 | 0 | 0 | 0 | 0 | 0 |
| 1.15 | 90.89 | 0 | 0 | 0 | 0 | 0 | 0 | 0 | 0 | 0 | 0 | 0 | 0 | 0 | 0 |
| 1.25 | 20.05 | 0 | 0 | 0 | 0 | 0 | 0 | 0 | 0 | 0 | 0 | 0 | 0 | 0 | 0 |
| 1.35 | 0 | 0 | 0 | 0 | 0 | 0 | 0 | 0 | 0 | 0 | 0 | 0 | 0 | 0 | 0 |
| 1.45 | 0 | 0 | 0 | 0 | 0 | 0 | 0 | 0 | 0 | 0 | 0 | 0 | 0 | 0 | 0 |
| 1.55 | 0 | 0 | 0 | 0 | 0 | 0 | 0 | 0 | 0 | 0 | 0 | 0 | 0 | 0 | 0 |
| 1.65 | 0 | 0 | 0 | 0 | 0 | 0 | 0 | 0 | 0 | 0 | 0 | 0 | 0 | 0 | 0 |
| 1.75 | 0 | 0 | 0 | 0 | 0 | 0 | 0 | 0 | 0 | 0 | 0 | 0 | 0 | 0 | 0 |
| 1.85 | 0 | 0 | 0 | 0 | 0 | 0 | 0 | 0 | 0 | 0 | 0 | 0 | 0 | 0 | 0 |
| 1.95 | 0 | 0 | 0 | 0 | 0 | 0 | 0 | 0 | 0 | 0 | 0 | 0 | 0 | 0 | 0 |
| 2.05 | 0 | 0 | 0 | 0 | 0 | 0 | 0 | 0 | 0 | 0 | 0 | 0 | 0 | 0 | 0 |
| 2.15 | 0 | 0 | 0 | 0 | 0 | 0 | 0 | 0 | 0 | 0 | 0 | 0 | 0 | 0 | 0 |
| 2.25 | 0.15 | 0 | 0 | 0 | 0 | 0 | 0 | 0 | 0 | 0 | 0 | 0 | 0 | 0 | 0 |
| 2.35 | 6.55 | 0.01 | 0 | 0 | 0 | 0 | 0 | 0 | 0 | 0 | 0 | 0 | 0 | 0 | 0 |
| 2.45 | 1.35 | 0.10 | 0 | 0 | 0 | 0 | 0 | 0 | 0 | 0 | 0 | 0 | 0 | 0 | 0 |
| 2.55 | 0.11 | 0.27 | 0.03 | 0 | 0 | 0 | 0 | 0 | 0 | 0 | 0 | 0 | 0 | 0 | 0.01 |
| 2.65 | 0.24 | 0.61 | 0.14 | 0 | 0 | 0 | 0 | 0 | 0 | 0 | 0 | 0 | 0 | 0 | 0.25 |
| 2.75 | 0.59 | 0.82 | 0.30 | 0.16 | 0 | 0 | 0 | 0 | 0 | 0 | 0 | 0 | 0 | 0 | 1.94 |
| 2.85 | 1.04 | 0.76 | 0.58 | 0.52 | 0 | 0 | 0 | 0 | 0 | 0 | 0 | 0 | 0 | 0 | 6.30 |
| 2.95 | 1.52 | 0.75 | 0.58 | 1.03 | 0 | 0 | 0 | 0 | 0.02 | 0 | 0 | 0 | 0 | 0 | 11.37 |
| 3.05 | 2.09 | 0.64 | 0.62 | 1.49 | 0 | 0 | 0 | 0 | 0.14 | 0 | 0 | 0.01 | 0 | 0 | 13.29 |
| 3.15 | 2.67 | 0.57 | 0.77 | 1.70 | 0 | 0 | 0 | 0 | 0.42 | 0 | 0 | 0.07 | 0 | 0 | 12.05 |
| 3.25 | 3.13 | 0.57 | 0.66 | 1.84 | 0 | 0.01 | 0.01 | 0 | 1.46 | 0 | 0 | 0.28 | 0 | 0.06 | 9.30 |
| 3.35 | 3.40 | 0.55 | 0.59 | 1.83 | 0 | 0.02 | 0.03 | 0.01 | 2.57 | 0.02 | 0.01 | 1.04 | 0 | 0.28 | 7.79 |
| 3.45 | 3.60 | 0.55 | 0.61 | 1.71 | 0.01 | 0.16 | 0.05 | 0.02 | 3.68 | 0.02 | 0 | 1.92 | 0 | 0.85 | 5.21 |
| 3.55 | 3.87 | 0.55 | 0.51 | 1.43 | 0.01 | 0.16 | 0.15 | 0.08 | 4.09 | 0.04 | 0.02 | 3.02 | 0.03 | 1.69 | 3.65 |
| 3.65 | 3.73 | 0.50 | 0.59 | 1.36 | 0.01 | 0.41 | 0.28 | 0.12 | 4.13 | 0.19 | 0.09 | 3.70 | 0.02 | 2.58 | 2.38 |
| 3.75 | 4.19 | 0.55 | 0.54 | 1.16 | 0.02 | 0.53 | 0.53 | 0.18 | 3.78 | 0.28 | 0.15 | 3.74 | 0.10 | 3.48 | 1.69 |
| 3.85 | 4.01 | 0.56 | 0.59 | 1.23 | 0.02 | 0.93 | 0.73 | 0.43 | 3.35 | 0.54 | 0.28 | 3.79 | 0.19 | 3.88 | 1.33 |
| 3.95 | 3.85 | 0.50 | 0.65 | 1.24 | 0.05 | 1.34 | 1.09 | 0.65 | 2.68 | 0.81 | 0.47 | 3.20 | 0.34 | 4.01 | 0.91 |
| 4.05 | 4.05 | 0.45 | 0.55 | 1.14 | 0.04 | 1.46 | 1.34 | 0.91 | 2.09 | 1.12 | 0.71 | 2.95 | 0.56 | 3.50 | 0.80 |
| 4.15 | 3.78 | 0.42 | 0.60 | 1.01 | 0.06 | 2.04 | 1.86 | 1.15 | 1.54 | 1.38 | 0.97 | 2.20 | 0.70 | 3.02 | 0.55 |
| 4.25 | 3.78 | 0.44 | 0.51 | 1.03 | 0.08 | 2.32 | 2.04 | 1.55 | 1.30 | 1.56 | 1.23 | 1.76 | 1.02 | 2.32 | 0.51 |
| 4.35 | 3.49 | 0.42 | 0.50 | 0.98 | 0.10 | 2.21 | 2.30 | 1.72 | 1.09 | 1.90 | 1.41 | 1.48 | 1.29 | 1.99 | 0.39 |
| 4.45 | 3.36 | 0.46 | 0.53 | 0.95 | 0.11 | 2.29 | 2.35 | 2.01 | 0.90 | 2.19 | 1.60 | 1.33 | 1.47 | 1.64 | 0.43 |
| 4.55 | 3.45 | 0.43 | 0.54 | 0.80 | 0.19 | 2.43 | 2.51 | 2.32 | 0.70 | 2.19 | 1.92 | 1.08 | 1.58 | 1.45 | 0.48 |
| 4.65 | 3.32 | 0.48 | 0.58 | 0.79 | 0.21 | 2.39 | 2.35 | 2.22 | 0.61 | 2.29 | 1.94 | 0.89 | 1.82 | 1.21 | 0.50 |
| 4.75 | 3.00 | 0.50 | 0.56 | 0.76 | 0.24 | 2.06 | 2.20 | 2.12 | 0.66 | 2.31 | 1.94 | 0.78 | 1.83 | 0.97 | 0.54 |
| 4.85 | 3.06 | 0.52 | 0.56 | 0.73 | 0.28 | 1.90 | 2.13 | 2.15 | 0.60 | 2.01 | 2.02 | 0.71 | 1.97 | 0.89 | 0.45 |
| 4.95 | 2.86 | 0.51 | 0.60 | 0.75 | 0.31 | 1.71 | 1.97 | 2.11 | 0.50 | 2.08 | 1.94 | 0.75 | 1.90 | 0.73 | 0.69 |
| 5.05 | 2.72 | 0.49 | 0.58 | 0.76 | 0.41 | 1.69 | 1.72 | 2.01 | 0.58 | 1.79 | 1.85 | 0.63 | 2.02 | 0.61 | 0.78 |
| 5.15 | 2.66 | 0.47 | 0.60 | 0.78 | 0.35 | 1.47 | 1.59 | 1.72 | 0.57 | 1.67 | 1.75 | 0.57 | 2.00 | 0.58 | 0.76 |
| 5.25 | 2.46 | 0.47 | 0.63 | 0.72 | 0.45 | 1.31 | 1.52 | 1.65 | 0.57 | 1.64 | 1.58 | 0.63 | 1.99 | 0.63 | 0.73 |
| 5.35 | 2.49 | 0.53 | 0.61 | 0.71 | 0.47 | 0.90 | 1.23 | 1.53 | 0.59 | 1.30 | 1.51 | 0.60 | 1.66 | 0.59 | 0.71 |
| 5.45 | 2.35 | 0.49 | 0.56 | 0.73 | 0.48 | 0.94 | 1.19 | 1.38 | 0.64 | 1.23 | 1.36 | 0.68 | 1.61 | 0.58 | 0.79 |
| 5.55 | 2.36 | 0.56 | 0.59 | 0.68 | 0.53 | 0.94 | 1.00 | 1.22 | 0.76 | 1.11 | 1.18 | 0.71 | 1.50 | 0.61 | 0.77 |
| 5.65 | 2.36 | 0.53 | 0.61 | 0.69 | 0.50 | 0.84 | 0.95 | 1.11 | 0.90 | 0.99 | 1.17 | 0.88 | 1.22 | 0.66 | 0.71 |
| 5.75 | 2.32 | 0.56 | 0.59 | 0.62 | 0.51 | 0.80 | 0.98 | 0.99 | 0.95 | 0.95 | 1.09 | 0.87 | 1.15 | 0.78 | 0.86 |
| 5.85 | 2.19 | 0.58 | 0.63 | 0.64 | 0.59 | 0.79 | 0.81 | 0.97 | 1.09 | 0.97 | 1.06 | 0.99 | 1.08 | 0.87 | 0.88 |
| 5.95 | 2.26 | 0.64 | 0.64 | 0.63 | 0.56 | 0.70 | 0.84 | 0.91 | 1.14 | 0.78 | 0.93 | 1.04 | 1.15 | 0.94 | 0.87 |

At 590 K:

| r (Å) | N–N | N–K | N–Rb | N–Cs | N–Tl | K–K | K–Rb | K–Cs | K–Tl | Rb–Rb | Rb–Cs | Rb–Tl | Cs–Cs | Cs–Tl | Tl–Tl |
| --- | --- | --- | --- | --- | --- | --- | --- | --- | --- | --- | --- | --- | --- | --- | --- |
| 1.05 | 63.07 | 0 | 0 | 0 | 0 | 0 | 0 | 0 | 0 | 0 | 0 | 0 | 0 | 0 | 0 |
| 1.15 | 97.76 | 0 | 0 | 0 | 0 | 0 | 0 | 0 | 0 | 0 | 0 | 0 | 0 | 0 | 0 |
| 1.25 | 16.73 | 0 | 0 | 0 | 0 | 0 | 0 | 0 | 0 | 0 | 0 | 0 | 0 | 0 | 0 |
| 1.35 | 0 | 0 | 0 | 0 | 0 | 0 | 0 | 0 | 0 | 0 | 0 | 0 | 0 | 0 | 0 |
| 1.45 | 0 | 0 | 0 | 0 | 0 | 0 | 0 | 0 | 0 | 0 | 0 | 0 | 0 | 0 | 0 |
| 1.55 | 0 | 0 | 0 | 0 | 0 | 0 | 0 | 0 | 0 | 0 | 0 | 0 | 0 | 0 | 0 |
| 1.65 | 0 | 0 | 0 | 0 | 0 | 0 | 0 | 0 | 0 | 0 | 0 | 0 | 0 | 0 | 0 |
| 1.75 | 0 | 0 | 0 | 0 | 0 | 0 | 0 | 0 | 0 | 0 | 0 | 0 | 0 | 0 | 0 |
| 1.85 | 0 | 0 | 0 | 0 | 0 | 0 | 0 | 0 | 0 | 0 | 0 | 0 | 0 | 0 | 0 |
| 1.95 | 0 | 0 | 0 | 0 | 0 | 0 | 0 | 0 | 0 | 0 | 0 | 0 | 0 | 0 | 0 |
| 2.05 | 0 | 0 | 0 | 0 | 0 | 0 | 0 | 0 | 0 | 0 | 0 | 0 | 0 | 0 | 0 |
| 2.15 | 0 | 0 | 0 | 0 | 0 | 0 | 0 | 0 | 0 | 0 | 0 | 0 | 0 | 0 | 0 |
| 2.25 | 0.13 | 0.01 | 0 | 0 | 0 | 0 | 0 | 0 | 0 | 0 | 0 | 0 | 0 | 0 | 0 |
| 2.35 | 7.12 | 0 | 0 | 0 | 0 | 0 | 0 | 0 | 0 | 0 | 0 | 0 | 0 | 0 | 0 |
| 2.45 | 0.89 | 0.10 | 0.01 | 0 | 0 | 0 | 0 | 0 | 0 | 0 | 0 | 0 | 0 | 0 | 0 |
| 2.55 | 0.13 | 0.35 | 0.05 | 0.01 | 0 | 0 | 0 | 0 | 0 | 0 | 0 | 0 | 0 | 0 | 0 |
| 2.65 | 0.21 | 0.41 | 0.13 | 0.07 | 0 | 0 | 0 | 0 | 0 | 0 | 0 | 0 | 0 | 0 | 0.22 |
| 2.75 | 0.69 | 0.65 | 0.49 | 0.22 | 0 | 0 | 0 | 0 | 0 | 0 | 0 | 0 | 0 | 0 | 2.10 |
| 2.85 | 0.93 | 0.68 | 0.69 | 0.52 | 0 | 0 | 0 | 0 | 0 | 0 | 0 | 0.01 | 0 | 0 | 6.57 |
| 2.95 | 1.65 | 0.63 | 0.92 | 0.94 | 0 | 0.02 | 0 | 0 | 0.05 | 0 | 0 | 0.01 | 0 | 0 | 10.88 |
| 3.05 | 1.91 | 0.50 | 1.09 | 1.28 | 0 | 0.01 | 0 | 0 | 0.19 | 0 | 0 | 0.02 | 0 | 0 | 13.70 |
| 3.15 | 2.48 | 0.55 | 1.06 | 1.50 | 0 | 0.01 | 0.01 | 0 | 0.78 | 0 | 0 | 0.16 | 0 | 0.03 | 12.53 |
| 3.25 | 2.85 | 0.50 | 0.95 | 1.58 | 0 | 0.03 | 0 | 0.01 | 1.59 | 0 | 0 | 0.43 | 0 | 0.07 | 10.29 |
| 3.35 | 2.94 | 0.43 | 0.93 | 1.39 | 0.01 | 0.08 | 0.05 | 0.01 | 2.62 | 0 | 0.01 | 1.19 | 0 | 0.32 | 7.69 |
| 3.45 | 3.09 | 0.45 | 0.89 | 1.39 | 0 | 0.15 | 0.11 | 0.05 | 3.77 | 0.04 | 0.03 | 2.03 | 0.01 | 1.02 | 5.45 |
| 3.55 | 3.24 | 0.53 | 0.77 | 1.19 | 0.02 | 0.27 | 0.21 | 0.10 | 3.93 | 0.07 | 0.04 | 2.99 | 0.02 | 1.58 | 3.59 |
| 3.65 | 3.51 | 0.60 | 0.80 | 1.11 | 0.02 | 0.38 | 0.36 | 0.19 | 3.95 | 0.16 | 0.11 | 3.53 | 0.04 | 2.61 | 2.81 |
| 3.75 | 3.53 | 0.55 | 0.80 | 1.15 | 0.04 | 0.88 | 0.56 | 0.30 | 3.77 | 0.28 | 0.21 | 3.67 | 0.08 | 3.35 | 2.05 |
| 3.85 | 3.42 | 0.46 | 0.90 | 1.11 | 0.07 | 1.22 | 0.95 | 0.48 | 3.11 | 0.51 | 0.30 | 3.39 | 0.22 | 3.68 | 1.54 |
| 3.95 | 3.56 | 0.49 | 0.77 | 1.12 | 0.08 | 1.46 | 1.26 | 0.61 | 2.53 | 0.69 | 0.50 | 2.92 | 0.42 | 3.44 | 1.14 |
| 4.05 | 3.39 | 0.46 | 0.81 | 1.18 | 0.12 | 1.56 | 1.61 | 1.12 | 2.19 | 0.88 | 0.73 | 2.53 | 0.54 | 3.08 | 0.84 |
| 4.15 | 3.47 | 0.42 | 0.73 | 1.06 | 0.12 | 1.82 | 1.91 | 1.30 | 1.71 | 1.33 | 0.96 | 2.06 | 0.69 | 2.72 | 0.87 |
| 4.25 | 3.35 | 0.40 | 0.71 | 1.01 | 0.14 | 2.17 | 2.31 | 1.52 | 1.36 | 1.36 | 1.14 | 1.68 | 0.96 | 2.24 | 0.63 |
| 4.35 | 3.34 | 0.46 | 0.68 | 0.91 | 0.17 | 1.98 | 2.31 | 1.66 | 1.39 | 1.60 | 1.47 | 1.53 | 1.31 | 2.09 | 0.62 |
| 4.45 | 3.13 | 0.39 | 0.71 | 0.86 | 0.23 | 2.22 | 2.37 | 1.87 | 1.01 | 2.07 | 1.62 | 1.24 | 1.29 | 1.50 | 0.47 |
| 4.55 | 2.99 | 0.46 | 0.63 | 0.85 | 0.25 | 2.12 | 2.34 | 1.84 | 0.81 | 1.88 | 1.83 | 1.09 | 1.64 | 1.24 | 0.61 |
| 4.65 | 3.07 | 0.53 | 0.65 | 0.91 | 0.26 | 2.23 | 2.28 | 2.05 | 0.78 | 2.10 | 1.93 | 0.88 | 1.63 | 1.17 | 0.50 |
| 4.75 | 2.86 | 0.46 | 0.67 | 0.88 | 0.30 | 1.70 | 2.18 | 1.99 | 0.59 | 2.13 | 1.98 | 0.79 | 1.86 | 0.93 | 0.55 |
| 4.85 | 2.48 | 0.53 | 0.66 | 0.82 | 0.38 | 1.82 | 2.18 | 2.07 | 0.69 | 1.90 | 1.89 | 0.70 | 1.93 | 0.86 | 0.72 |
| 4.95 | 2.64 | 0.49 | 0.69 | 0.82 | 0.36 | 1.75 | 2.05 | 1.86 | 0.65 | 1.88 | 1.90 | 0.62 | 1.90 | 0.79 | 0.82 |
| 5.05 | 2.58 | 0.50 | 0.64 | 0.82 | 0.42 | 1.57 | 1.82 | 1.83 | 0.62 | 1.62 | 1.80 | 0.65 | 1.77 | 0.75 | 0.81 |
| 5.15 | 2.47 | 0.50 | 0.64 | 0.85 | 0.48 | 1.29 | 1.61 | 1.66 | 0.67 | 1.59 | 1.80 | 0.62 | 1.84 | 0.65 | 0.95 |
| 5.25 | 2.42 | 0.46 | 0.63 | 0.82 | 0.49 | 1.30 | 1.44 | 1.46 | 0.66 | 1.45 | 1.62 | 0.61 | 1.70 | 0.65 | 0.89 |
| 5.35 | 2.29 | 0.50 | 0.64 | 0.76 | 0.52 | 1.04 | 1.39 | 1.39 | 0.71 | 1.39 | 1.54 | 0.58 | 1.55 | 0.61 | 0.92 |
| 5.45 | 2.25 | 0.49 | 0.62 | 0.73 | 0.53 | 1.00 | 1.24 | 1.23 | 0.81 | 1.21 | 1.33 | 0.62 | 1.61 | 0.71 | 0.80 |
| 5.55 | 2.11 | 0.53 | 0.70 | 0.73 | 0.54 | 1.03 | 1.14 | 1.09 | 0.78 | 1.17 | 1.28 | 0.71 | 1.35 | 0.73 | 0.81 |
| 5.65 | 2.11 | 0.51 | 0.62 | 0.77 | 0.59 | 0.84 | 1.06 | 1.10 | 0.96 | 1.10 | 1.16 | 0.76 | 1.29 | 0.72 | 0.92 |
| 5.75 | 1.96 | 0.54 | 0.70 | 0.71 | 0.64 | 0.83 | 1.00 | 0.95 | 1.00 | 0.92 | 1.08 | 0.88 | 1.13 | 0.84 | 0.94 |
| 5.85 | 1.95 | 0.58 | 0.68 | 0.78 | 0.68 | 0.83 | 0.93 | 1.05 | 1.05 | 0.98 | 1.00 | 0.89 | 1.16 | 0.89 | 0.91 |
| 5.95 | 1.96 | 0.57 | 0.68 | 0.75 | 0.64 | 0.79 | 0.89 | 0.87 | 1.27 | 0.79 | 1.01 | 1.06 | 0.97 | 0.96 | 0.95 |

At 660 K:

| r (Å) | N–N | N–K | N–Rb | N–Cs | N–Tl | K–K | K–Rb | K–Cs | K–Tl | Rb–Rb | Rb–Cs | Rb–Tl | Cs–Cs | Cs–Tl | Tl–Tl |
| --- | --- | --- | --- | --- | --- | --- | --- | --- | --- | --- | --- | --- | --- | --- | --- |
| 1.05 | 65.58 | 0 | 0 | 0 | 0 | 0 | 0 | 0 | 0 | 0 | 0 | 0 | 0 | 0 | 0 |
| 1.15 | 104.43 | 0 | 0 | 0 | 0 | 0 | 0 | 0 | 0 | 0 | 0 | 0 | 0 | 0 | 0 |
| 1.25 | 19.44 | 0 | 0 | 0 | 0 | 0 | 0 | 0 | 0 | 0 | 0 | 0 | 0 | 0 | 0 |
| 1.35 | 0 | 0 | 0 | 0 | 0 | 0 | 0 | 0 | 0 | 0 | 0 | 0 | 0 | 0 | 0 |
| 1.45 | 0 | 0 | 0 | 0 | 0 | 0 | 0 | 0 | 0 | 0 | 0 | 0 | 0 | 0 | 0 |
| 1.55 | 0 | 0 | 0 | 0 | 0 | 0 | 0 | 0 | 0 | 0 | 0 | 0 | 0 | 0 | 0 |
| 1.65 | 0 | 0 | 0 | 0 | 0 | 0 | 0 | 0 | 0 | 0 | 0 | 0 | 0 | 0 | 0 |
| 1.75 | 0 | 0 | 0 | 0 | 0 | 0 | 0 | 0 | 0 | 0 | 0 | 0 | 0 | 0 | 0 |
| 1.85 | 0 | 0 | 0 | 0 | 0 | 0 | 0 | 0 | 0 | 0 | 0 | 0 | 0 | 0 | 0 |
| 1.95 | 0 | 0 | 0 | 0 | 0 | 0 | 0 | 0 | 0 | 0 | 0 | 0 | 0 | 0 | 0 |
| 2.05 | 0 | 0 | 0 | 0 | 0 | 0 | 0 | 0 | 0 | 0 | 0 | 0 | 0 | 0 | 0 |
| 2.15 | 0 | 0 | 0 | 0 | 0 | 0 | 0 | 0 | 0 | 0 | 0 | 0 | 0 | 0 | 0 |
| 2.25 | 0.16 | 0 | 0 | 0 | 0 | 0 | 0 | 0 | 0 | 0 | 0 | 0 | 0 | 0 | 0 |
| 2.35 | 7.33 | 0.03 | 0 | 0 | 0 | 0 | 0 | 0 | 0 | 0 | 0 | 0 | 0 | 0 | 0 |
| 2.45 | 1.18 | 0.09 | 0.01 | 0 | 0 | 0 | 0 | 0 | 0 | 0 | 0 | 0 | 0 | 0 | 0 |
| 2.55 | 0.02 | 0.32 | 0.04 | 0.01 | 0 | 0 | 0 | 0 | 0 | 0 | 0 | 0 | 0 | 0 | 0.02 |
| 2.65 | 0.31 | 0.43 | 0.29 | 0.08 | 0 | 0 | 0 | 0 | 0 | 0 | 0 | 0 | 0 | 0 | 0.47 |
| 2.75 | 0.45 | 0.54 | 0.56 | 0.21 | 0 | 0 | 0 | 0 | 0 | 0 | 0 | 0 | 0 | 0 | 2.59 |
| 2.85 | 0.99 | 0.67 | 0.72 | 0.66 | 0 | 0 | 0 | 0 | 0 | 0 | 0 | 0 | 0 | 0 | 6.89 |
| 2.95 | 1.02 | 0.65 | 0.84 | 0.95 | 0 | 0 | 0.01 | 0 | 0.09 | 0 | 0 | 0.01 | 0 | 0 | 11.81 |
| 3.05 | 1.49 | 0.65 | 0.83 | 1.45 | 0 | 0 | 0 | 0.01 | 0.33 | 0 | 0 | 0.02 | 0 | 0.01 | 13.38 |
| 3.15 | 2.05 | 0.58 | 0.78 | 1.59 | 0 | 0.01 | 0.01 | 0 | 1.04 | 0.01 | 0 | 0.15 | 0 | 0.02 | 12.76 |
| 3.25 | 2.03 | 0.47 | 0.88 | 1.57 | 0 | 0.08 | 0.01 | 0 | 2.37 | 0 | 0 | 0.38 | 0 | 0.13 | 10.23 |
| 3.35 | 2.33 | 0.45 | 0.74 | 1.51 | 0.01 | 0.21 | 0.04 | 0.01 | 3.34 | 0.05 | 0 | 1.27 | 0 | 0.46 | 7.64 |
| 3.45 | 2.60 | 0.48 | 0.69 | 1.40 | 0.01 | 0.40 | 0.16 | 0.06 | 4.40 | 0.05 | 0.03 | 2.09 | 0 | 0.82 | 5.72 |
| 3.55 | 2.87 | 0.45 | 0.74 | 1.43 | 0.02 | 0.37 | 0.21 | 0.08 | 4.71 | 0.09 | 0.03 | 2.67 | 0.01 | 1.62 | 4.00 |
| 3.65 | 2.96 | 0.42 | 0.72 | 1.23 | 0.02 | 0.70 | 0.42 | 0.13 | 4.85 | 0.18 | 0.11 | 3.41 | 0.02 | 2.52 | 3.37 |
| 3.75 | 2.97 | 0.50 | 0.72 | 1.21 | 0.02 | 1.18 | 0.54 | 0.39 | 4.65 | 0.31 | 0.24 | 3.26 | 0.15 | 2.93 | 2.18 |
| 3.85 | 3.17 | 0.45 | 0.76 | 1.07 | 0.04 | 1.36 | 0.93 | 0.50 | 4.14 | 0.53 | 0.36 | 3.04 | 0.19 | 3.11 | 1.88 |
| 3.95 | 3.22 | 0.43 | 0.70 | 1.13 | 0.04 | 1.67 | 1.23 | 0.71 | 3.34 | 0.89 | 0.45 | 2.79 | 0.38 | 2.98 | 1.32 |
| 4.05 | 3.23 | 0.39 | 0.66 | 1.08 | 0.05 | 2.09 | 1.55 | 0.89 | 2.92 | 0.96 | 0.58 | 2.25 | 0.51 | 2.78 | 1.13 |
| 4.15 | 2.88 | 0.39 | 0.64 | 1.17 | 0.08 | 2.21 | 1.67 | 1.10 | 2.27 | 1.16 | 0.84 | 2.08 | 0.71 | 2.54 | 1.11 |
| 4.25 | 3.04 | 0.40 | 0.65 | 0.98 | 0.09 | 2.54 | 2.22 | 1.23 | 1.81 | 1.51 | 1.12 | 1.77 | 0.87 | 2.16 | 0.92 |
| 4.35 | 3.03 | 0.39 | 0.65 | 0.90 | 0.10 | 2.52 | 2.14 | 1.47 | 1.61 | 1.66 | 1.35 | 1.51 | 1.22 | 1.86 | 0.78 |
| 4.45 | 2.91 | 0.40 | 0.62 | 0.91 | 0.16 | 2.54 | 2.33 | 1.67 | 1.47 | 1.97 | 1.49 | 1.21 | 1.23 | 1.54 | 0.85 |
| 4.55 | 2.93 | 0.40 | 0.52 | 0.83 | 0.18 | 2.45 | 2.36 | 1.66 | 1.29 | 1.95 | 1.73 | 1.06 | 1.61 | 1.23 | 0.66 |
| 4.65 | 2.84 | 0.41 | 0.59 | 0.95 | 0.19 | 2.25 | 2.39 | 1.76 | 0.96 | 2.10 | 1.78 | 0.93 | 1.66 | 1.09 | 0.83 |
| 4.75 | 2.53 | 0.42 | 0.62 | 0.90 | 0.22 | 2.18 | 2.20 | 1.88 | 0.92 | 1.94 | 1.90 | 0.85 | 1.86 | 0.99 | 0.83 |
| 4.85 | 2.57 | 0.48 | 0.61 | 0.83 | 0.19 | 1.98 | 2.14 | 1.85 | 0.86 | 2.17 | 1.81 | 0.73 | 1.80 | 0.87 | 1.01 |
| 4.95 | 2.38 | 0.44 | 0.61 | 0.80 | 0.22 | 1.85 | 2.07 | 1.56 | 0.86 | 1.92 | 1.81 | 0.68 | 2.03 | 0.72 | 0.90 |
| 5.05 | 2.31 | 0.38 | 0.60 | 0.81 | 0.30 | 1.70 | 1.71 | 1.72 | 0.84 | 1.82 | 1.82 | 0.68 | 2.05 | 0.70 | 0.99 |
| 5.15 | 2.32 | 0.44 | 0.61 | 0.85 | 0.28 | 1.45 | 1.65 | 1.45 | 0.85 | 1.80 | 1.83 | 0.68 | 2.06 | 0.69 | 1.04 |
| 5.25 | 2.27 | 0.44 | 0.57 | 0.81 | 0.33 | 1.38 | 1.50 | 1.34 | 0.82 | 1.71 | 1.60 | 0.71 | 1.90 | 0.62 | 1.18 |
| 5.35 | 2.15 | 0.47 | 0.60 | 0.78 | 0.38 | 1.37 | 1.34 | 1.29 | 0.90 | 1.45 | 1.58 | 0.72 | 1.73 | 0.63 | 1.34 |
| 5.45 | 2.15 | 0.44 | 0.62 | 0.81 | 0.40 | 1.26 | 1.28 | 1.19 | 1.07 | 1.41 | 1.48 | 0.65 | 1.82 | 0.65 | 1.38 |
| 5.55 | 1.98 | 0.43 | 0.63 | 0.73 | 0.47 | 1.16 | 1.13 | 1.14 | 1.04 | 1.33 | 1.37 | 0.76 | 1.73 | 0.64 | 1.39 |
| 5.65 | 2.00 | 0.48 | 0.64 | 0.80 | 0.45 | 1.03 | 1.11 | 0.89 | 1.16 | 1.07 | 1.22 | 0.79 | 1.54 | 0.63 | 1.39 |
| 5.75 | 1.98 | 0.48 | 0.62 | 0.73 | 0.40 | 1.04 | 0.91 | 0.93 | 1.25 | 1.02 | 1.12 | 0.86 | 1.35 | 0.75 | 1.31 |
| 5.85 | 1.88 | 0.50 | 0.67 | 0.72 | 0.48 | 1.02 | 1.00 | 0.87 | 1.34 | 1.02 | 1.09 | 0.90 | 1.42 | 0.85 | 1.56 |
| 5.95 | 1.79 | 0.58 | 0.65 | 0.80 | 0.46 | 0.90 | 0.92 | 0.83 | 1.44 | 0.95 | 1.04 | 1.06 | 1.28 | 0.84 | 1.54 |

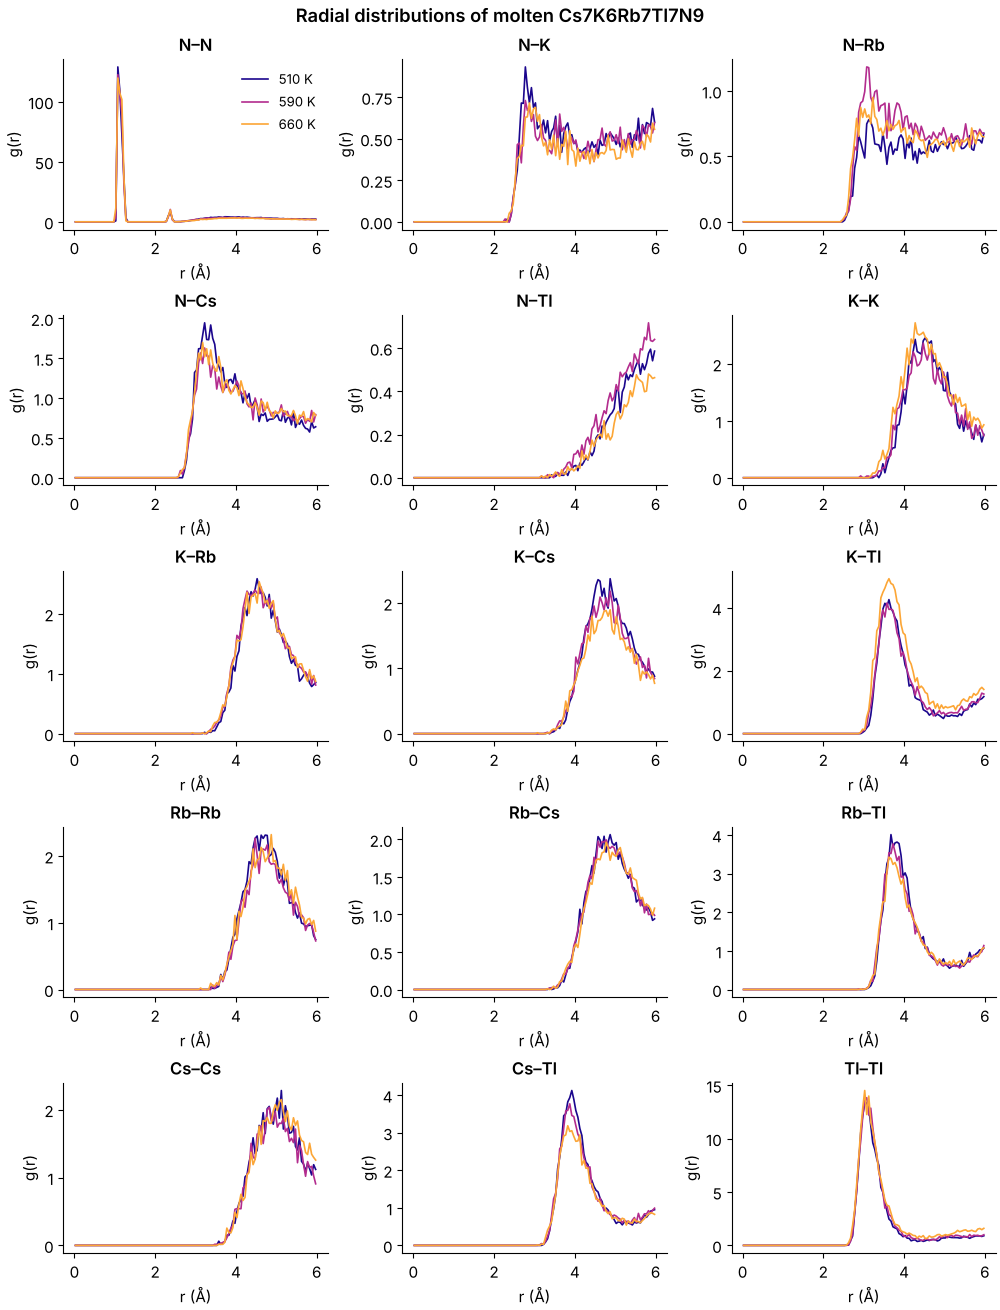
The radial distribution of each pair of elements in molten Cs7K6Rb7Tl7N9, at 510, 590 and 660 K.

The number of neighbours is the integral of 4πr²ρ g(r) out to the minimum after the first peak, on the finer steps. A peak under 0.8 doesn't count, and a pair is left out unless g(r), smoothed, then falls to under 1 and under 0.6 of the peak within the range gathered.

| T (K) | Pair | Peak (Å) | Height | Minimum (Å) | Of the second round the first | Of the first round the second |
| --- | --- | --- | --- | --- | --- | --- |
| 510 | N–N | 1.07 | 128.9 | 1.45 | 1.11 | 1.11 |
| 590 | N–N | 1.07 | 122.4 | 1.45 | 1.11 | 1.11 |
| 660 | N–N | 1.07 | 119.7 | 1.45 | 1.11 | 1.11 |
| 510 | N–K | 2.78 | 0.9 | 4.20 | 0.36 | 0.54 |
| 590 | N–Rb | 3.08 | 1.2 | 5.15 | 1.11 | 1.43 |
| 510 | N–Cs | 3.23 | 1.9 | 5.80 | 2.08 | 2.67 |
| 590 | N–Cs | 3.23 | 1.6 | 5.75 | 2.00 | 2.57 |
| 660 | N–Cs | 3.18 | 1.7 | 5.55 | 1.75 | 2.25 |
| 590 | K–K | 4.48 | 2.4 | 5.75 | 2.28 | 2.28 |
| 510 | K–Tl | 3.62 | 4.3 | 5.00 | 2.06 | 1.77 |
| 590 | K–Tl | 3.58 | 4.2 | 5.05 | 2.15 | 1.84 |
| 660 | K–Tl | 3.62 | 4.9 | 5.10 | 2.65 | 2.27 |
| 510 | Rb–Tl | 3.68 | 4.0 | 5.15 | 2.21 | 2.21 |
| 590 | Rb–Tl | 3.73 | 3.8 | 5.40 | 2.26 | 2.26 |
| 660 | Rb–Tl | 3.62 | 3.4 | 5.10 | 1.88 | 1.88 |
| 510 | Cs–Tl | 3.93 | 4.1 | 5.45 | 2.50 | 2.50 |
| 590 | Cs–Tl | 3.88 | 3.8 | 5.35 | 2.32 | 2.32 |
| 660 | Cs–Tl | 3.83 | 3.2 | 5.35 | 2.03 | 2.03 |
| 510 | Tl–Tl | 3.08 | 13.4 | 4.45 | 3.22 | 3.22 |
| 590 | Tl–Tl | 3.08 | 13.8 | 4.70 | 3.48 | 3.48 |
| 660 | Tl–Tl | 3.03 | 14.5 | 4.60 | 3.45 | 3.45 |

The same integral, out to about a covalent bond's length, shows bonds between elements that were given negative nominal charges, which those charges don't allow for. The crystal's are counted for as many atoms.

| T (K) | Pair | Within (Å) | Bonds in the box |
| --- | --- | --- | --- |
| crystal at rest | N–N | 1.60 | 30.0 |
| 510 | N–N | 1.60 | 30.0 |
| 590 | N–N | 1.60 | 30.0 |
| 660 | N–N | 1.60 | 30.0 |

## Diffusion

The mean squared displacement of N, in Å²:

| Time (ps) | 510 K | 590 K | 660 K |
| --- | --- | --- | --- |
| 0.1 | 0.59 | 0.68 | 0.72 |
| 0.2 | 1.74 | 2.02 | 2.16 |
| 0.3 | 2.90 | 3.36 | 3.73 |
| 0.4 | 4.07 | 4.70 | 5.40 |
| 0.7 | 7.69 | 8.81 | 10.77 |
| 1.2 | 12.98 | 14.91 | 19.25 |
| 1.9 | 19.23 | 21.68 | 29.26 |
| 3.1 | 27.44 | 31.24 | 42.35 |
| 5.0 | 36.60 | 44.08 | 56.31 |
| 7.5 | 43.92 | 55.80 | 70.68 |
| 10.0 | 49.82 | 67.95 | 82.66 |
| 12.5 | 54.31 | 76.75 | 93.39 |
| 15.0 | 56.02 | 87.62 | 101.30 |
| 17.5 | 59.45 | 98.62 | 112.11 |
| 20.0 | 61.98 | 105.39 | 118.70 |

The mean squared displacement of K, in Å²:

| Time (ps) | 510 K | 590 K | 660 K |
| --- | --- | --- | --- |
| 0.1 | 0.28 | 0.33 | 0.36 |
| 0.2 | 0.80 | 0.97 | 1.04 |
| 0.3 | 1.20 | 1.47 | 1.59 |
| 0.4 | 1.45 | 1.82 | 2.00 |
| 0.7 | 2.15 | 2.78 | 3.13 |
| 1.2 | 3.27 | 4.29 | 5.07 |
| 1.9 | 4.66 | 6.25 | 7.77 |
| 3.1 | 6.84 | 9.46 | 12.32 |
| 5.0 | 10.09 | 14.67 | 18.86 |
| 7.5 | 13.79 | 21.20 | 27.55 |
| 10.0 | 17.37 | 27.33 | 36.78 |
| 12.5 | 21.01 | 33.51 | 44.83 |
| 15.0 | 24.20 | 39.10 | 51.99 |
| 17.5 | 27.26 | 45.41 | 59.60 |
| 20.0 | 30.93 | 51.66 | 65.37 |

The mean squared displacement of Rb, in Å²:

| Time (ps) | 510 K | 590 K | 660 K |
| --- | --- | --- | --- |
| 0.1 | 0.14 | 0.16 | 0.18 |
| 0.2 | 0.47 | 0.55 | 0.62 |
| 0.3 | 0.87 | 1.01 | 1.16 |
| 0.4 | 1.23 | 1.45 | 1.69 |
| 0.7 | 2.08 | 2.50 | 3.05 |
| 1.2 | 3.21 | 4.04 | 5.16 |
| 1.9 | 4.63 | 6.10 | 8.05 |
| 3.1 | 6.78 | 9.27 | 12.70 |
| 5.0 | 9.94 | 14.38 | 20.03 |
| 7.5 | 13.82 | 21.04 | 28.46 |
| 10.0 | 18.06 | 27.78 | 36.13 |
| 12.5 | 21.61 | 34.40 | 43.53 |
| 15.0 | 25.59 | 41.40 | 51.08 |
| 17.5 | 29.24 | 47.57 | 58.51 |
| 20.0 | 33.77 | 55.37 | 65.69 |

The mean squared displacement of Cs, in Å²:

| Time (ps) | 510 K | 590 K | 660 K |
| --- | --- | --- | --- |
| 0.1 | 0.09 | 0.11 | 0.12 |
| 0.2 | 0.32 | 0.38 | 0.42 |
| 0.3 | 0.62 | 0.75 | 0.83 |
| 0.4 | 0.93 | 1.14 | 1.28 |
| 0.7 | 1.70 | 2.22 | 2.58 |
| 1.2 | 2.71 | 3.77 | 4.59 |
| 1.9 | 3.87 | 5.65 | 7.24 |
| 3.1 | 5.62 | 8.61 | 11.42 |
| 5.0 | 8.24 | 13.11 | 17.55 |
| 7.5 | 11.59 | 19.35 | 25.29 |
| 10.0 | 14.73 | 25.49 | 32.77 |
| 12.5 | 17.97 | 31.40 | 40.78 |
| 15.0 | 21.39 | 37.05 | 49.19 |
| 17.5 | 24.66 | 42.98 | 57.39 |
| 20.0 | 27.65 | 46.98 | 66.44 |

The mean squared displacement of Tl, in Å²:

| Time (ps) | 510 K | 590 K | 660 K |
| --- | --- | --- | --- |
| 0.1 | 0.05 | 0.06 | 0.07 |
| 0.2 | 0.18 | 0.21 | 0.24 |
| 0.3 | 0.33 | 0.39 | 0.43 |
| 0.4 | 0.47 | 0.56 | 0.64 |
| 0.7 | 0.90 | 1.08 | 1.27 |
| 1.2 | 1.50 | 1.81 | 2.25 |
| 1.9 | 2.19 | 2.67 | 3.51 |
| 3.1 | 3.22 | 3.93 | 5.56 |
| 5.0 | 4.77 | 5.69 | 8.54 |
| 7.5 | 6.72 | 7.54 | 12.61 |
| 10.0 | 8.54 | 9.17 | 16.61 |
| 12.5 | 10.27 | 10.83 | 20.64 |
| 15.0 | 11.78 | 12.09 | 24.79 |
| 17.5 | 13.60 | 13.46 | 29.68 |
| 20.0 | 15.54 | 14.74 | 33.77 |

D is a sixth of the slope between a tenth and four tenths of the run, with an error from resampling the atoms. The table has it in 10⁻⁵ cm²/s, which is a tenth of an Å²/ps.

| Element | 510 K | 590 K | 660 K |
| --- | --- | --- | --- |
| N | 2.70 ± 0.26 | 6.89 ± 0.95 | 6.87 ± 1.06 |
| K | 2.29 ± 0.26 | 4.07 ± 0.65 | 5.21 ± 0.64 |
| Rb | 2.62 ± 0.33 | 4.52 ± 0.58 | 5.05 ± 0.54 |
| Cs | 2.17 ± 0.23 | 3.82 ± 0.46 | 5.41 ± 0.63 |
| Tl | 1.17 ± 0.12 | 1.00 ± 0.10 | 2.81 ± 0.28 |

## Viscosity

The viscosity is V/kT times the integral of a shear stress's correlation with itself. Five independent shear stresses were followed, each in two halves of the run, and the error is the standard error of those ten. The table has the integral in mPa s against its upper limit.

| Limit (ps) | 510 K | 590 K | 660 K |
| --- | --- | --- | --- |
| 0.2 | 0.30 ± 0.02 | 0.30 ± 0.02 | 0.25 ± 0.01 |
| 0.4 | 0.37 ± 0.05 | 0.38 ± 0.05 | 0.28 ± 0.02 |
| 0.6 | 0.39 ± 0.06 | 0.42 ± 0.06 | 0.29 ± 0.03 |
| 0.8 | 0.40 ± 0.08 | 0.46 ± 0.08 | 0.31 ± 0.04 |
| 1.0 | 0.41 ± 0.09 | 0.49 ± 0.09 | 0.31 ± 0.04 |
| 1.2 | 0.41 ± 0.10 | 0.50 ± 0.10 | 0.32 ± 0.05 |
| 1.4 | 0.41 ± 0.10 | 0.49 ± 0.11 | 0.32 ± 0.04 |
| 1.6 | 0.42 ± 0.10 | 0.48 ± 0.11 | 0.32 ± 0.04 |
| 1.8 | 0.42 ± 0.11 | 0.47 ± 0.11 | 0.31 ± 0.04 |
| 2.0 | 0.42 ± 0.12 | 0.48 ± 0.12 | 0.31 ± 0.05 |
| 2.2 | 0.41 ± 0.12 | 0.48 ± 0.12 | 0.30 ± 0.05 |
| 2.4 | 0.39 ± 0.13 | 0.47 ± 0.13 | 0.30 ± 0.06 |
| 2.6 | 0.39 ± 0.13 | 0.47 ± 0.13 | 0.28 ± 0.06 |
| 2.8 | 0.39 ± 0.14 | 0.46 ± 0.14 | 0.28 ± 0.07 |
| 3.0 | 0.40 ± 0.15 | 0.46 ± 0.14 | 0.28 ± 0.07 |
| 3.2 | 0.41 ± 0.15 | 0.46 ± 0.14 | 0.28 ± 0.07 |
| 3.4 | 0.43 ± 0.15 | 0.48 ± 0.14 | 0.28 ± 0.07 |
| 3.6 | 0.44 ± 0.16 | 0.49 ± 0.14 | 0.28 ± 0.06 |
| 3.8 | 0.45 ± 0.17 | 0.50 ± 0.15 | 0.29 ± 0.07 |
| 4.0 | 0.45 ± 0.17 | 0.51 ± 0.15 | 0.30 ± 0.07 |

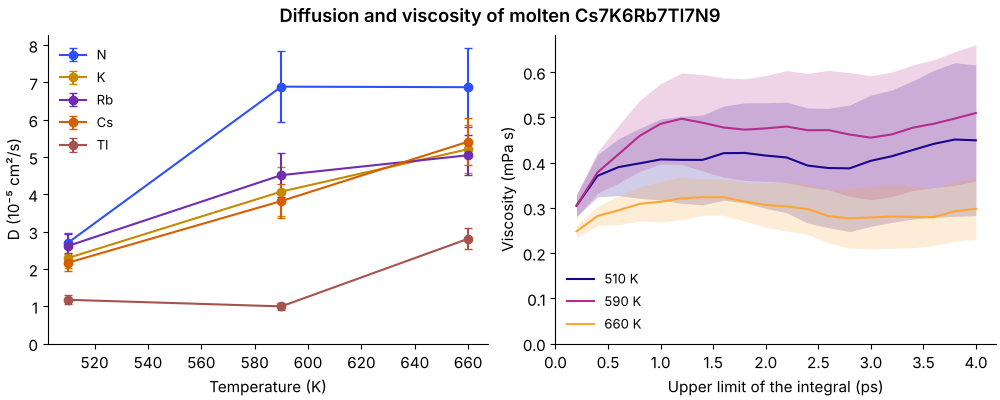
Each element's diffusion coefficient in molten Cs7K6Rb7Tl7N9 against temperature (left), and the Green–Kubo integral of its shear stress with its standard error (right). Its noise grows with the limit, so a viscosity is read from the first stretch that rises by under 15%, if there is one, and leaves out any later drift.

Noise grows with the limit, so the value taken is the mean over the first stretch, from 0.6, 1, 1.4 or 2 ps to twice that, in which the integral rises by under 15%. Half that stretch's change is added to its error in quadrature. Failing such a stretch the last is used, and gives only a lower limit if the rise is larger than the error. At 510 K it is 0.40 ± 0.08 mPa s, from 0.6 to 1.2 ps. At 590 K it is 0.48 ± 0.11 mPa s, from 1 to 2 ps. At 660 K it is 0.31 ± 0.04 mPa s, from 0.6 to 1.2 ps.
